# The statistical mechanics of Yb2Os3S8O24

The nominal charges in Yb2Os3S8O24 are Yb +2, Os +4, S +4 and O -2. This works out the orderings within each of its polymorphs, which polymorph is lowest at each temperature, and whether it would split into other compounds. These energies come from a learned interatomic potential, not from DFT, and are for static structures at zero pressure. Heights are in meV per atom above the lowest state that the search found. A structure is given by its space group, its conventional cell in Å and degrees, and one atom of each site, with its Wyckoff position and fractional coordinates. Wave vectors and meshes refer to the primitive cell that was calculated, which isn't always the one printed. An atom's neighbours are those within 1.2 times the distance of its nearest, with each distance scaled by the two atoms' covalent radii, and any within the sum of those radii.

## Exchanges

The energy in eV to exchange two atoms and relax, from the cheapest to the dearest exchange tried:
In S1, in a cell of 37 atoms: S with Yb, 6.63 to 8.51; S with Os, 2.89 to 6.16; Yb with Os, 2.59 to 3.81.
In S2, in a cell of 37 atoms: S with Yb, 7.25 to 8.11; S with Os, 2.77 to 4.13; Yb with Os, 2.25 to 3.69.
In S3, in a cell of 37 atoms: S with Yb, 7.16 to 8.10; S with Os, 2.86 to 5.70; Yb with Os, 1.54 to 3.21.
In S4, in a cell of 37 atoms: S with Yb, 5.25 to 6.10; S with Os, 2.11 to 4.61; Yb with Os, 3.20 to 4.30.
In S5, in a cell of 37 atoms: S with Yb, 4.79 to 6.45; S with Os, 2.72 to 5.30; Yb with Os, 1.80 to 4.81.
In S6, in a cell of 37 atoms: S with Yb, 3.11 to 7.49; S with Os, 2.89 to 5.61; Yb with Os, 2.00 to 3.60.
In S7, in a cell of 37 atoms: S with Yb, 6.13 to 7.70; S with Os, 2.21 to 5.41; Yb with Os, 2.22 to 3.78.
In S8, in a cell of 37 atoms: S with Yb, 2.38 to 7.52; S with Os, 3.14 to 5.08; Yb with Os, 2.24 to 3.93.
In S9, in a cell of 37 atoms: S with Yb, 6.59 to 7.13; S with Os, 2.82 to 5.14; Yb with Os, 1.95 to 3.93.
In S10, in a cell of 37 atoms: S with Yb, 1.48 to 6.46; S with Os, 2.32 to 5.24; Yb with Os, 2.40 to 5.12.
In S11, in a cell of 37 atoms: S with Yb, 4.87 to 7.37; S with Os, 2.61 to 5.05; Yb with Os, 1.55 to 3.56.
In S12, in a cell of 37 atoms: S with Yb, 4.77 to 6.66; S with Os, 1.48 to 5.12; Yb with Os, 2.65 to 3.82.

## Competing phases

81 phases of these elements were relaxed in the same potential. They are known or predicted structures, some with an element swapped. The lowest mixture of them with the composition Yb2Os3S8O24, by shares of the atoms, with formation energies in eV per atom:
0.4595 of Yb2S3O12 (R-3c), -2.3074
0.0811 of SO2 (Aea2), -1.1342
0.0811 of OsS2 (Pa-3), -0.4938
The mixture's formation energy is -1.6144 and that of the lowest state of Yb2Os3S8O24 is -1.5077 eV per atom, so the crystal lies 106.7 meV/atom above the mixture at 0 K, without zero-point energy. A competing phase that the list lacks would raise that height.

Other phases, with the space group that each started in, its formation energy in eV per atom and its height in meV per atom above that mixture's plane:
Yb2S3O12 (C2/c) -2.301, +6
SO2 (P212121) -1.128, +6
SO3 (P21/c) -1.173, +26
SO3 (P-421c) -1.170, +29
SO3 (Pna21) -1.167, +32
S4O9 (R-3) -1.109, +45
S2O5 (P21/c) -1.122, +49
S2O5 (P21) -1.122, +49
OsS2 (Pnnm) -0.440, +54
OsO2 (P42/mnm) -0.952, +54
OsO2 (P21/c) -0.931, +75
OsO2 (Pbcn) -0.900, +106
Os2O5 (C2/c) -0.903, +158
Os (P63/mmc) 0.000, +238
OsO3 (Pm-3m) -0.806, +296
YbSO4 (Cmcm) -2.417, +336
YbSO4 (P6422) -2.398, +356
OsO4 (P-43n) -0.804, +356
OsO4 (C2/c) -0.803, +356
OsO4 (C2) -0.799, +360
YbSO4 (Pnma) -2.392, +362
Os (Fm-3m) 0.150, +388
Yb2SO6 (C2/c) -2.857, +436
Yb2SO6 (I-42m) -2.797, +497
Os (P21/c) 0.271, +508
SO5 (P21/c) -0.734, +528
Yb4Os6O19 (I23) -1.831, +555
S8O (Pca21) -0.120, +588
Yb2Os2O7 (Fd-3m) -2.210, +597
S (Fddd) 0.000, +622
S (P2/c) 0.002, +624
S (P21) 0.003, +624
S (P212121) 0.007, +629
Yb2Os2O7 (Imma) -2.135, +672
Yb3Os2O10 (C2/m) -2.269, +757
Yb3OsO7 (Cmcm) -2.857, +869
Yb6OsO12 (R-3) -3.150, +1005
Yb2O3 (Ia-3) -3.697, +1272
YbO2 (C2/m) -3.077, +1296
Yb2O3 (C2/m) -3.652, +1318
Yb2O3 (P-3m1) -3.618, +1351
YbO2 (P-421m) -3.002, +1370
O2 (C2/m) 0.000, +1390
O2 (C2/m) 0.000, +1391
O2 (P41212) 0.001, +1391
YbSO (Cmce) -2.706, +1411
Yb9O16 (P-1) -3.191, +1420
Yb7O12 (R-3) -3.226, +1461
Yb5O9 (P-1) -3.088, +1498
Yb2SO2 (P-3m1) -3.289, +1527
Yb3O4 (Pnma) -3.495, +1730
Yb2S2O (P21/c) -2.698, +1963
Yb2S2O (Pnma) -2.696, +1966
YbS2 (P21/c) -1.761, +2100
YbS2 (Pnma) -1.750, +2110
YbS2 (P4/nmm) -1.707, +2153
YbS2 (C2/c) -1.581, +2279
Yb2S3 (P21/m) -2.122, +2386
Yb2S3 (R-3c) -2.119, +2389
Yb2S3 (Pnma) -2.117, +2391
Yb15S22 (C2/m) -2.136, +2425
Yb5S7 (C2/m) -2.173, +2497
Yb8S11 (Cmcm) -2.197, +2516
Yb3S4 (Pnma) -2.243, +2543
Yb3S4 (I-43d) -2.218, +2567
Yb3S4 (I4/mmm) -2.155, +2630
YbO (Fm-3m) -3.134, +2730
YbS (Fm-3m) -2.403, +3077
YbOs2 (P63/mmc) -0.206, +3398
YbOs2 (Fd-3m) -0.166, +3438
Yb3Os (Pnma) 0.000, +7812
Yb (P63/mmc) 0.000, +10338
Yb (Fm-3m) 0.007, +10345
Yb (Im-3m) 0.010, +10348

## The polymorphs against temperature

A polymorph is one ordered structure, or one framework with all its orderings, and states of nearly the same structure count as one. Its free energy is its static energy, with the free energy of its own orderings if it has any, plus harmonic vibrations, which for a framework are interpolated between those of up to three orderings. The symmetry copies of a framework's lowest ordering don't count as entropy in it. Polymorphs don't mix: at each temperature the crystal takes the one of lowest free energy. The harmonic estimate flatters floppy frameworks, above all when hot, and knows nothing of melting. Orderings are worked out for only a few frameworks at most, so any other polymorph has no entropy of mixing, and its free energy is an upper bound.

The polymorphs in order of free energy at 300 K, with the space group (at a tolerance of its own, so it can differ from the other tables') and the volume in Å³/atom of the lowest state, and the energy in meV per atom above the products: static, and then the free energy at 100, 300, 600 and 900 K:
S1, P-1, 13.36: +106.7; +110.3, +131.6, +219.2, +303.9
S4, P1, 13.82: +114.5; +115.8, +135.4, +220.0, +301.4
S3, P1, 13.62: +113.5; +116.6, +136.8, +222.8, +305.9
S5, P1, 14.35: +116.6; +118.1, +137.2, +221.1, +301.8
S6, P1, 13.27: +117.0; +120.5, +141.1, +227.7, +311.4
S8, P1, 14.21: +120.9; +122.0, +141.4, +225.4, +306.3
S10, P1, 14.51: +124.7; +124.9, +142.7, +224.3, +302.8 (soft modes, so its free energy is rough)
S7, P1, 13.13: +119.9; +123.4, +144.2, +230.9, +314.8
S12, P1, 14.15: +127.4; +127.5, +146.3, +229.3, +309.2 (soft modes, so its free energy is rough)
S14, P1, 14.09: +127.8; +128.5, +147.2, +230.2, +310.0 (soft modes, so its free energy is rough)
S17, P1, 14.10: +127.9; +128.4, +147.7, +231.7, +312.5
S9, P1, 12.97: +124.5; +128.1, +149.0, +236.1, +320.3
S39, P1, 13.90: +132.2; +132.7, +151.3, +234.1, +313.8 (soft modes, so its free energy is rough)
S42, P1, 14.38: +133.4; +133.9, +152.3, +234.7, +314.0 (soft modes, so its free energy is rough)

Would Yb2Os3S8O24 split into other compounds? At each temperature in K, its lowest polymorph, that polymorph's free energy in meV per atom above the products', so that it splits where this is positive, and the reaction:
200: S1, +113.0; 3 Yb2Os3S8O24 → 11 SO2 + 2 OsS2 + 7 OsO2 + 3 Yb2S3O12
300: S1, +131.6; Yb2Os3S8O24 → 2 Os + OsO2 + Yb2S3O12 + 5 SO2 (gas)
450: S1, +175.8; Yb2Os3S8O24 → 2 Os + OsO2 + Yb2S3O12 + 5 SO2 (gas)
600: S1, +219.2; Yb2Os3S8O24 → 2 Os + OsO2 + Yb2S3O12 + 5 SO2 (gas)
750: S4, +261.0; Yb2Os3S8O24 → 2 Os + OsO2 + Yb2S3O12 + 5 SO2 (gas)
900: S4, +301.4; Yb2Os3S8O24 → 2 Os + OsO2 + Yb2S3O12 + 5 SO2 (gas)

The products are the lowest mixture of the competing phases at each temperature, as ordered harmonic solids or ideal gases at 1 bar. There are no liquids, so a temperature at which a gas appears is rough. They form no solid solutions, which flatters a hot crystal. Nothing here says how fast it would split. Among the products at 0 K, Yb2S3O12 came from a known structure with an element swapped.

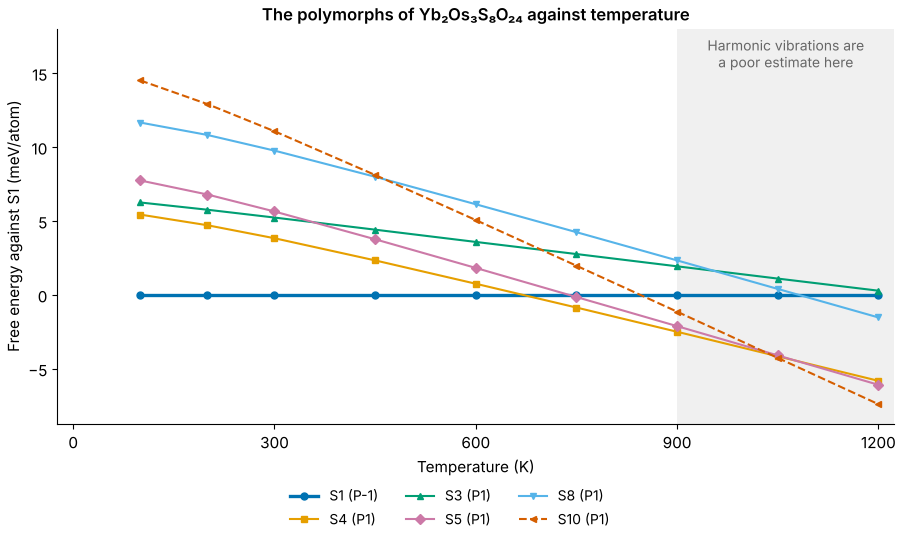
The free energies of the 6 polymorphs that come nearest to the lowest at some temperature up to 900 K, each with harmonic vibrations and any orderings of its own. The lowest is S1 from 100 to 600 K and S4 from 750 to 900 K. The next is S4 at 300 K, 3.8 meV/atom higher, and S5 at 900 K, 0.4 meV/atom higher. Dashed lines are rough: S10 owes much to soft modes, where the harmonic estimate is poor.

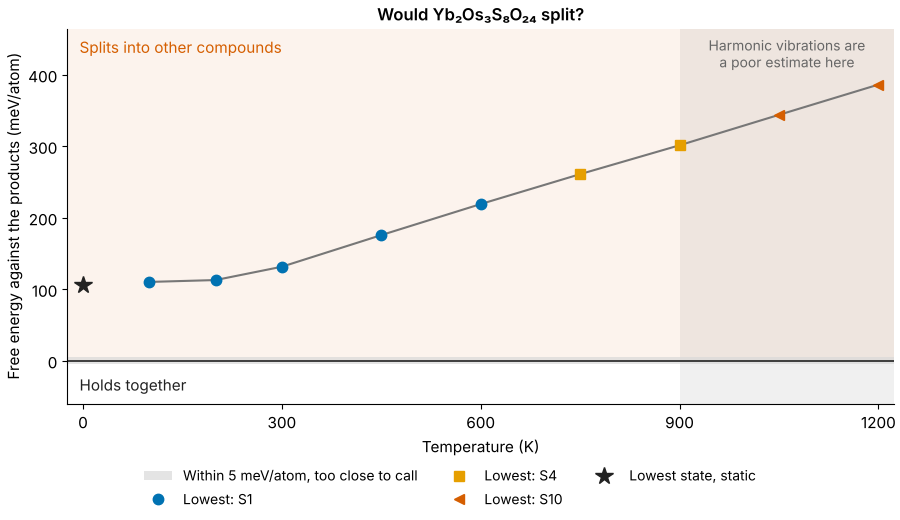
The free energy of the lowest polymorph against the lowest products at each temperature, in the learned potential with harmonic vibrations on both sides. It lies at +131.6 meV/atom at 300 K and +301.4 at 900 K. The products are Os, OsO2, Yb2S3O12 and SO2 gas at 300 K, and the same at 900 K. By 1200 K they are Os, Yb2S3O12, OsO4 gas and SO2 gas. They form no solid solutions, and nothing is allowed to melt.
